# Raman spectrum: Lu2Cr3I12F3, polymorph S1

The nominal charges in Lu2Cr3I12F3 are Lu +3, Cr +3, I -1 and F -1.

## The Raman tensors

A vibration scatters light if it changes the polarisability. The modes are from r²SCAN+rVV10 with a Hubbard U of 3.8 eV on Cr. Each allowed mode was frozen in, by 0.03 Å for the atom that moves most and in both senses, and ε∞ was calculated for both in HSE06, in our DFT code, on a mesh of 3×2×2 k-points. The slope of the polarisability is V/4π times that of ε∞, and was averaged over the symmetry. This took the place of third-order perturbation theory, which was used only without spin.

The log of the vibrations tells of the spins and the U.

Our DFT code returned these values of ε∞, as xx, yy, zz, yz, xz and xy, with the normal coordinate Q in Å √amu:

| cm⁻¹ | Symmetry | Q | At +Q | At −Q |
| --- | --- | --- | --- | --- |
| 19.7 | Bg | 1.1205 | 4.504590 4.885438 4.062441 0.003017 -0.361117 0.000969 | 4.504589 4.885436 4.062441 -0.003017 -0.361117 -0.000969 |
| 24.2 | Ag | 1.5202 | 4.520980 4.884674 4.048231 0.000000 -0.360159 0.000000 | 4.489389 4.886194 4.076776 0.000000 -0.361314 0.000000 |
| 28.6 | Bg | 1.2006 | 4.504790 4.885472 4.062351 -0.001520 -0.361116 0.002597 | 4.504790 4.885472 4.062351 0.001520 -0.361116 -0.002597 |
| 33.3 | Ag | 1.0145 | 4.515872 4.882594 4.061820 0.000000 -0.355390 0.000000 | 4.493930 4.888543 4.063095 0.000000 -0.366570 0.000000 |
| 36.9 | Bg | 1.1481 | 4.504858 4.885502 4.062468 -0.000254 -0.361182 -0.002977 | 4.504858 4.885502 4.062468 0.000254 -0.361182 0.002977 |
| 38.8 | Ag | 0.9896 | 4.493841 4.887364 4.058036 0.000000 -0.361911 0.000000 | 4.515918 4.883906 4.066951 0.000000 -0.360184 0.000000 |
| 40.5 | Bg | 1.1974 | 4.505059 4.885563 4.062566 -0.003260 -0.361126 0.004575 | 4.505059 4.885563 4.062566 0.003260 -0.361126 -0.004575 |
| 45.9 | Ag | 0.9875 | 4.500258 4.882861 4.063541 0.000000 -0.360959 0.000000 | 4.508966 4.888459 4.061487 0.000000 -0.361534 0.000000 |
| 46.0 | Bg | 1.5249 | 4.506259 4.886131 4.062864 0.003945 -0.360748 0.015762 | 4.506260 4.886131 4.062864 -0.003945 -0.360748 -0.015762 |
| 47.2 | Ag | 1.1105 | 4.503163 4.885259 4.062527 0.000000 -0.356429 0.000000 | 4.505789 4.887967 4.063243 0.000000 -0.365920 0.000000 |
| 50.2 | Bg | 1.1941 | 4.505490 4.885604 4.062718 -0.001086 -0.361077 0.004609 | 4.505490 4.885603 4.062718 0.001086 -0.361077 -0.004609 |
| 52.8 | Ag | 0.8204 | 4.504349 4.882710 4.065116 0.000000 -0.357288 0.000000 | 4.505022 4.888467 4.059856 0.000000 -0.364965 0.000000 |
| 55.1 | Ag | 0.6943 | 4.505748 4.893315 4.057527 0.000000 -0.357949 0.000000 | 4.503166 4.878141 4.067681 0.000000 -0.364300 0.000000 |
| 59.5 | Bg | 1.3524 | 4.506196 4.886228 4.063047 0.005428 -0.360997 0.004351 | 4.506196 4.886228 4.063047 -0.005428 -0.360997 -0.004351 |
| 61.8 | Ag | 0.8622 | 4.505556 4.883411 4.069045 0.000000 -0.348503 0.000000 | 4.505288 4.887726 4.055981 0.000000 -0.373831 0.000000 |
| 64.0 | Ag | 1.1751 | 4.495040 4.885441 4.065351 0.000000 -0.359805 0.000000 | 4.514693 4.888295 4.060030 0.000000 -0.362690 0.000000 |
| 65.5 | Bg | 1.2577 | 4.505472 4.887289 4.063563 -0.001515 -0.361165 -0.005389 | 4.505478 4.887298 4.063567 0.001515 -0.361167 0.005389 |
| 70.4 | Ag | 0.9239 | 4.503943 4.904795 4.048374 0.000000 -0.367906 0.000000 | 4.505494 4.868334 4.077161 0.000000 -0.354565 0.000000 |
| 77.5 | Ag | 0.7925 | 4.504569 4.879517 4.068850 0.000000 -0.352392 0.000000 | 4.505204 4.892170 4.056153 0.000000 -0.369934 0.000000 |
| 78.1 | Bg | 1.1673 | 4.505262 4.887424 4.063042 0.001384 -0.361429 -0.001711 | 4.505266 4.887430 4.063045 -0.001384 -0.361431 0.001711 |
| 82.7 | Ag | 1.1306 | 4.481625 4.875807 4.069553 0.000000 -0.360733 0.000000 | 4.530382 4.897255 4.056804 0.000000 -0.361392 0.000000 |
| 84.9 | Bg | 1.3077 | 4.506206 4.887202 4.063278 -0.001658 -0.361511 0.003258 | 4.506205 4.887201 4.063278 0.001658 -0.361510 -0.003258 |
| 86.7 | Ag | 1.1237 | 4.511759 4.880989 4.066611 0.000000 -0.358656 0.000000 | 4.498604 4.892082 4.061827 0.000000 -0.363739 0.000000 |
| 90.0 | Bg | 1.2436 | 4.506289 4.887796 4.063406 -0.006992 -0.361255 0.017485 | 4.506289 4.887796 4.063406 0.006992 -0.361255 -0.017485 |
| 91.8 | Bg | 0.7363 | 4.504837 4.885282 4.062262 0.001717 -0.361092 -0.000824 | 4.504837 4.885282 4.062262 -0.001717 -0.361092 0.000823 |
| 93.7 | Ag | 0.9557 | 4.523076 4.864363 4.076311 0.000000 -0.367908 0.000000 | 4.487180 4.908711 4.050304 0.000000 -0.354766 0.000000 |
| 97.5 | Bg | 0.8078 | 4.505906 4.886662 4.062572 -0.008797 -0.361090 0.004868 | 4.505906 4.886662 4.062572 0.008797 -0.361090 -0.004868 |
| 98.5 | Bg | 0.8079 | 4.504836 4.887117 4.062755 0.027955 -0.361159 -0.004938 | 4.504836 4.887116 4.062755 -0.027955 -0.361159 0.004938 |
| 98.6 | Ag | 0.8940 | 4.448535 4.901967 4.079834 0.000000 -0.373156 0.000000 | 4.566370 4.869756 4.046082 0.000000 -0.348656 0.000000 |
| 102.7 | Bg | 0.8497 | 4.506052 4.886753 4.062660 0.000079 -0.361025 -0.006326 | 4.506052 4.886753 4.062660 -0.000079 -0.361025 0.006326 |
| 103.3 | Ag | 1.2206 | 4.472208 4.875196 4.068771 0.000000 -0.367567 0.000000 | 4.539949 4.896825 4.057163 0.000000 -0.354844 0.000000 |
| 106.2 | Ag | 0.5029 | 4.512145 4.893015 4.075133 0.000000 -0.367161 0.000000 | 4.497065 4.878492 4.049781 0.000000 -0.355173 0.000000 |
| 106.4 | Ag | 0.9760 | 4.490280 4.897323 4.071853 0.000000 -0.361387 0.000000 | 4.521273 4.876121 4.054890 0.000000 -0.361910 0.000000 |
| 107.3 | Bg | 0.9561 | 4.504968 4.885677 4.062792 0.000888 -0.361199 0.009785 | 4.504966 4.885675 4.062791 -0.000888 -0.361199 -0.009785 |
| 111.9 | Bg | 0.4070 | 4.504526 4.885623 4.062349 -0.000130 -0.361142 0.005334 | 4.504526 4.885623 4.062349 0.000130 -0.361143 -0.005334 |
| 112.5 | Ag | 0.4562 | 4.505846 4.877000 4.055242 0.000000 -0.361188 0.000000 | 4.503345 4.894194 4.069800 0.000000 -0.361099 0.000000 |
| 117.2 | Ag | 0.9923 | 4.464169 4.838411 3.999738 0.000000 -0.368023 0.000000 | 4.549361 4.938134 4.131123 0.000000 -0.354751 0.000000 |
| 117.3 | Ag | 0.7869 | 4.541742 4.911102 4.093805 0.000000 -0.357465 0.000000 | 4.472680 4.862677 4.033787 0.000000 -0.365605 0.000000 |
| 118.1 | Bg | 0.6639 | 4.505537 4.886928 4.063006 0.000477 -0.361245 0.005888 | 4.505537 4.886928 4.063006 -0.000477 -0.361245 -0.005888 |
| 125.9 | Ag | 0.3470 | 4.499954 4.883029 4.057521 0.000000 -0.365173 0.000000 | 4.508946 4.887562 4.066958 0.000000 -0.357018 0.000000 |
| 127.0 | Bg | 1.0479 | 4.505397 4.885272 4.062345 0.004407 -0.360952 -0.004790 | 4.505397 4.885272 4.062345 -0.004407 -0.360952 0.004790 |
| 140.4 | Ag | 0.3216 | 4.501281 4.884716 4.059188 0.000000 -0.361139 0.000000 | 4.507587 4.885801 4.065264 0.000000 -0.360987 0.000000 |
| 144.1 | Ag | 0.4437 | 4.505170 4.884971 4.061421 0.000000 -0.356672 0.000000 | 4.504018 4.885664 4.063172 0.000000 -0.365548 0.000000 |
| 156.3 | Bg | 0.8792 | 4.505032 4.885415 4.062370 0.002188 -0.361215 0.006994 | 4.505032 4.885415 4.062370 -0.002188 -0.361215 -0.006994 |
| 166.0 | Ag | 0.4860 | 4.506119 4.883468 4.057854 0.000000 -0.362772 0.000000 | 4.503030 4.887258 4.066740 0.000000 -0.359501 0.000000 |
| 210.3 | Bg | 0.4499 | 4.504771 4.885437 4.062419 -0.000259 -0.361170 -0.002130 | 4.504772 4.885438 4.062420 0.000259 -0.361171 0.002130 |
| 216.3 | Bg | 0.4702 | 4.504996 4.885819 4.062491 0.004048 -0.361273 -0.001447 | 4.504995 4.885818 4.062490 -0.004048 -0.361273 0.001447 |
| 217.1 | Ag | 0.5162 | 4.529852 4.882668 4.059871 0.000000 -0.358042 0.000000 | 4.482488 4.891076 4.065984 0.000000 -0.364572 0.000000 |
| 219.5 | Bg | 0.5511 | 4.504710 4.885685 4.062317 -0.001567 -0.361178 0.000137 | 4.504710 4.885685 4.062317 0.001567 -0.361178 -0.000137 |
| 222.1 | Bg | 0.4778 | 4.505538 4.886151 4.062785 -0.002013 -0.361236 0.003771 | 4.505538 4.886151 4.062785 0.002013 -0.361236 -0.003771 |
| 229.6 | Ag | 0.5035 | 4.503314 4.885086 4.061980 0.000000 -0.360857 0.000000 | 4.507390 4.890347 4.064142 0.000000 -0.361698 0.000000 |
| 232.9 | Ag | 0.4179 | 4.499584 4.883712 4.059501 0.000000 -0.362377 0.000000 | 4.510882 4.890363 4.066447 0.000000 -0.360408 0.000000 |
| 239.0 | Bg | 0.3920 | 4.505196 4.886355 4.062700 -0.005631 -0.361223 0.000764 | 4.505202 4.886362 4.062703 0.005631 -0.361225 -0.000764 |
| 240.1 | Ag | 0.4820 | 4.513440 4.889984 4.063250 0.000000 -0.360986 0.000000 | 4.497565 4.884047 4.063442 0.000000 -0.361841 0.000000 |
| 317.8 | Ag | 0.2038 | 4.503957 4.885855 4.061286 0.000000 -0.360712 0.000000 | 4.504855 4.884643 4.063139 0.000000 -0.361441 0.000000 |
| 337.0 | Bg | 0.2705 | 4.504289 4.885185 4.062184 0.000160 -0.361039 -0.000680 | 4.504290 4.885186 4.062185 -0.000160 -0.361039 0.000680 |
| 343.1 | Ag | 0.2698 | 4.503705 4.885280 4.062056 0.000000 -0.360472 0.000000 | 4.504882 4.885112 4.062327 0.000000 -0.361616 0.000000 |
| 420.2 | Bg | 0.2298 | 4.504387 4.885213 4.062188 0.001419 -0.361060 0.000027 | 4.504386 4.885212 4.062188 -0.001419 -0.361060 -0.000027 |
| 432.4 | Ag | 0.2674 | 4.502438 4.883583 4.061874 0.000000 -0.360649 0.000000 | 4.506470 4.886956 4.062571 0.000000 -0.361555 0.000000 |
| 435.1 | Bg | 0.3093 | 4.504506 4.885296 4.062249 0.001954 -0.361106 -0.001755 | 4.504503 4.885291 4.062248 -0.001954 -0.361105 0.001755 |

The mean of a mode's two senses misses the relaxed cell's ε∞ by up to 0.033, mostly because these runs sample the k-points differently. What the two senses share cancels in their difference.

So the Raman tensors, in Å²/√amu, are as follows, with one for each partner of a degenerate mode.

| cm⁻¹ | Symmetry | xx | yy | zz | yz | xz | xy |
| --- | --- | --- | --- | --- | --- | --- | --- |
| 19.7 | Bg | 0.000 | 0.000 | 0.000 | 0.298 | 0.000 | 0.096 |
| 24.2 | Ag | 1.151 | -0.055 | -1.040 | 0.000 | 0.042 | 0.000 |
| 28.6 | Bg | 0.000 | 0.000 | 0.000 | -0.140 | 0.000 | 0.240 |
| 33.3 | Ag | 1.197 | -0.325 | -0.070 | 0.000 | 0.610 | 0.000 |
| 36.9 | Bg | 0.000 | 0.000 | 0.000 | -0.024 | 0.000 | -0.287 |
| 38.8 | Ag | -1.235 | 0.193 | -0.499 | 0.000 | -0.097 | 0.000 |
| 40.5 | Bg | 0.000 | 0.000 | 0.000 | -0.301 | 0.000 | 0.423 |
| 45.9 | Ag | -0.488 | -0.314 | 0.115 | 0.000 | 0.032 | 0.000 |
| 46.0 | Bg | 0.000 | 0.000 | 0.000 | 0.286 | 0.000 | 1.145 |
| 47.2 | Ag | -0.131 | -0.135 | -0.036 | 0.000 | 0.473 | 0.000 |
| 50.2 | Bg | 0.000 | 0.000 | 0.000 | -0.101 | 0.000 | 0.427 |
| 52.8 | Ag | -0.045 | -0.388 | 0.355 | 0.000 | 0.518 | 0.000 |
| 55.1 | Ag | 0.206 | 1.210 | -0.810 | 0.000 | 0.506 | 0.000 |
| 59.5 | Bg | 0.000 | 0.000 | 0.000 | 0.444 | 0.000 | 0.356 |
| 61.8 | Ag | 0.017 | -0.277 | 0.839 | 0.000 | 1.626 | 0.000 |
| 64.0 | Ag | -0.926 | -0.134 | 0.251 | 0.000 | 0.136 | 0.000 |
| 65.5 | Bg | 0.000 | 0.000 | 0.000 | -0.133 | 0.000 | -0.474 |
| 70.4 | Ag | -0.093 | 2.185 | -1.725 | 0.000 | -0.799 | 0.000 |
| 77.5 | Ag | -0.044 | -0.884 | 0.887 | 0.000 | 1.225 | 0.000 |
| 78.1 | Bg | 0.000 | 0.000 | 0.000 | 0.131 | 0.000 | -0.162 |
| 82.7 | Ag | -2.388 | -1.050 | 0.624 | 0.000 | 0.032 | 0.000 |
| 84.9 | Bg | 0.000 | 0.000 | 0.000 | -0.140 | 0.000 | 0.276 |
| 86.7 | Ag | 0.648 | -0.547 | 0.236 | 0.000 | 0.250 | 0.000 |
| 90.0 | Bg | 0.000 | 0.000 | 0.000 | -0.623 | 0.000 | 1.557 |
| 91.8 | Bg | 0.000 | 0.000 | 0.000 | 0.258 | 0.000 | -0.124 |
| 93.7 | Ag | 2.079 | -2.569 | 1.507 | 0.000 | -0.761 | 0.000 |
| 97.5 | Bg | 0.000 | 0.000 | 0.000 | -1.206 | 0.000 | 0.667 |
| 98.5 | Bg | 0.000 | 0.000 | 0.000 | 3.832 | 0.000 | -0.677 |
| 98.6 | Ag | -7.297 | 1.995 | 2.090 | 0.000 | -1.517 | 0.000 |
| 102.7 | Bg | 0.000 | 0.000 | 0.000 | 0.010 | 0.000 | -0.824 |
| 103.3 | Ag | -3.072 | -0.981 | 0.526 | 0.000 | -0.577 | 0.000 |
| 106.2 | Ag | 1.660 | 1.599 | 2.791 | 0.000 | -1.320 | 0.000 |
| 106.4 | Ag | -1.758 | 1.203 | 0.962 | 0.000 | 0.030 | 0.000 |
| 107.3 | Bg | 0.000 | 0.000 | 0.000 | 0.103 | 0.000 | 1.133 |
| 111.9 | Bg | 0.000 | 0.000 | 0.000 | -0.035 | 0.000 | 1.451 |
| 112.5 | Ag | 0.303 | -2.086 | -1.767 | 0.000 | -0.011 | 0.000 |
| 117.2 | Ag | -4.753 | -5.564 | -7.330 | 0.000 | -0.740 | 0.000 |
| 117.3 | Ag | 4.859 | 3.407 | 4.222 | 0.000 | 0.573 | 0.000 |
| 118.1 | Bg | 0.000 | 0.000 | 0.000 | 0.080 | 0.000 | 0.982 |
| 125.9 | Ag | -1.435 | -0.723 | -1.506 | 0.000 | -1.301 | 0.000 |
| 127.0 | Bg | 0.000 | 0.000 | 0.000 | 0.466 | 0.000 | -0.506 |
| 140.4 | Ag | -1.085 | -0.187 | -1.046 | 0.000 | -0.026 | 0.000 |
| 144.1 | Ag | 0.144 | -0.086 | -0.218 | 0.000 | 1.107 | 0.000 |
| 156.3 | Bg | 0.000 | 0.000 | 0.000 | 0.276 | 0.000 | 0.881 |
| 166.0 | Ag | 0.352 | -0.432 | -1.012 | 0.000 | -0.373 | 0.000 |
| 210.3 | Bg | 0.000 | 0.000 | 0.000 | -0.064 | 0.000 | -0.524 |
| 216.3 | Bg | 0.000 | 0.000 | 0.000 | 0.953 | 0.000 | -0.341 |
| 217.1 | Ag | 5.080 | -0.902 | -0.656 | 0.000 | 0.700 | 0.000 |
| 219.5 | Bg | 0.000 | 0.000 | 0.000 | -0.315 | 0.000 | 0.028 |
| 222.1 | Bg | 0.000 | 0.000 | 0.000 | -0.467 | 0.000 | 0.874 |
| 229.6 | Ag | -0.448 | -0.579 | -0.238 | 0.000 | 0.092 | 0.000 |
| 232.9 | Ag | -1.497 | -0.881 | -0.920 | 0.000 | -0.261 | 0.000 |
| 239.0 | Bg | 0.000 | 0.000 | 0.000 | -1.590 | 0.000 | 0.216 |
| 240.1 | Ag | 1.824 | 0.682 | -0.022 | 0.000 | 0.098 | 0.000 |
| 317.8 | Ag | -0.244 | 0.329 | -0.503 | 0.000 | 0.198 | 0.000 |
| 337.0 | Bg | 0.000 | 0.000 | 0.000 | 0.065 | 0.000 | -0.278 |
| 343.1 | Ag | -0.242 | 0.034 | -0.056 | 0.000 | 0.235 | 0.000 |
| 420.2 | Bg | 0.000 | 0.000 | 0.000 | 0.684 | 0.000 | 0.013 |
| 432.4 | Ag | -0.835 | -0.698 | -0.144 | 0.000 | 0.187 | 0.000 |
| 435.1 | Bg | 0.000 | 0.000 | 0.000 | 0.700 | 0.000 | -0.628 |

## The lines of a powder

A powder sees only a tensor's mean a and its anisotropy γ, summed in squares over any partners. The activity, here for each primitive cell, is 45a² + 7γ², and the depolarisation ratio is 3γ²/(45a² + 4γ²), which is 0.75 unless the mode keeps the whole symmetry. For the strongest line, at 117 cm⁻¹ (Ag), a² = 34.6020 and γ² = 6.8548 Å⁴/amu, so 45a² + 7γ² = 1605.07. A line's area is the activity times (ν₀ − ν)⁴ (n + 1)/ν, where ν₀ is the laser's 18,797 cm⁻¹ and n is the mode's occupation, here 1.326 at 300 K. As the share of the light that is sent straight back, this line's is 1628 × 10⁻⁹ per cm and steradian.

| cm⁻¹ | Symmetry | a² | γ² | Activity (Å⁴/amu) | Depolarisation | Area (strongest = 100) | Kinetic energy and motion |
| --- | --- | --- | --- | --- | --- | --- | --- |
| 19.7 | Bg | 0 | 0.294 | 2.06 | 0.75 | 3.7 | I 93% |
| 24.2 | Ag | 0.0003 | 3.62 | 25.3 | 0.75 | 30.6 | I 70%, Lu 23% |
| 28.6 | Bg | 0 | 0.231 | 1.62 | 0.75 | 1.4 | I 82% |
| 33.3 | Ag | 0.0717 | 3.11 | 25.0 | 0.60 | 16.3 | I 83% |
| 36.9 | Bg | 0 | 0.249 | 1.74 | 0.75 | 0.9 | I 85% |
| 38.8 | Ag | 0.264 | 1.56 | 22.8 | 0.26 | 11.0 | I 93% |
| 40.5 | Bg | 0 | 0.810 | 5.67 | 0.75 | 2.5 | I 78%, Lu 19% |
| 45.9 | Ag | 0.0524 | 0.292 | 4.41 | 0.25 | 1.5 | I 89% |
| 46.0 | Bg | 0 | 4.18 | 29.2 | 0.75 | 10.2 | I 69%, Lu 27% |
| 47.2 | Ag | 0.0101 | 0.681 | 5.22 | 0.64 | 1.7 | I 94% |
| 50.2 | Bg | 0 | 0.578 | 4.05 | 0.75 | 1.2 | I 69%, Lu 27% |
| 52.8 | Ag | 0.0007 | 1.22 | 8.58 | 0.75 | 2.3 | I 94% |
| 55.1 | Ag | 0.0408 | 3.83 | 28.6 | 0.67 | 7.1 | I 99% |
| 59.5 | Bg | 0 | 0.973 | 6.81 | 0.75 | 1.5 | I 77%, Lu 16% |
| 61.8 | Ag | 0.0372 | 8.94 | 64.2 | 0.72 | 12.9 | I 91% |
| 64.0 | Ag | 0.0728 | 1.14 | 11.2 | 0.44 | 2.1 | I 83% |
| 65.5 | Bg | 0 | 0.729 | 5.10 | 0.75 | 0.9 | I 88% |
| 70.4 | Ag | 0.0150 | 13.5 | 95.1 | 0.74 | 14.9 | I 97% |
| 77.5 | Ag | 0.0002 | 6.86 | 48.0 | 0.75 | 6.3 | I 68%, Lu 24% |
| 78.1 | Bg | 0 | 0.131 | 0.915 | 0.75 | 0.1 | I 85% |
| 82.7 | Ag | 0.880 | 6.83 | 87.4 | 0.31 | 10.2 | I 90% |
| 84.9 | Bg | 0 | 0.287 | 2.01 | 0.75 | 0.2 | I 87% |
| 86.7 | Ag | 0.0126 | 1.29 | 9.62 | 0.68 | 1.0 | I 92% |
| 90.0 | Bg | 0 | 8.43 | 59.0 | 0.75 | 5.9 | I 84% |
| 91.8 | Bg | 0 | 0.246 | 1.72 | 0.75 | 0.2 | I 77% |
| 93.7 | Ag | 0.115 | 21.0 | 152 | 0.71 | 14.2 | I 89% |
| 97.5 | Bg | 0 | 5.70 | 39.9 | 0.75 | 3.5 | I 97% |
| 98.5 | Bg | 0 | 45.4 | 318 | 0.75 | 27.0 | I 99% |
| 98.6 | Ag | 1.15 | 94.1 | 711 | 0.66 | 60.3 | I 91% |
| 102.7 | Bg | 0 | 2.04 | 14.3 | 0.75 | 1.1 | I 90% |
| 103.3 | Ag | 1.38 | 10.8 | 138 | 0.31 | 10.7 | I 91% |
| 106.2 | Ag | 4.07 | 6.58 | 229 | 0.09 | 17.0 | I 70%, F 28% |
| 106.4 | Ag | 0.0184 | 8.11 | 57.6 | 0.73 | 4.3 | I 90% |
| 107.3 | Bg | 0 | 3.88 | 27.2 | 0.75 | 2.0 | I 65%, Lu 27% |
| 111.9 | Bg | 0 | 6.32 | 44.2 | 0.75 | 3.0 | I 55%, F 41% |
| 112.5 | Ag | 1.40 | 5.05 | 98.3 | 0.18 | 6.6 | I 65%, F 34% |
| 117.2 | Ag | 34.6 | 6.85 | 1605 | 0.01 | 100.0 | I 99% |
| 117.3 | Ag | 17.3 | 2.57 | 798 | 0.01 | 49.6 | I 88% |
| 118.1 | Bg | 0 | 2.91 | 20.4 | 0.75 | 1.3 | I 81%, F 16% |
| 125.9 | Ag | 1.49 | 5.64 | 107 | 0.19 | 5.9 | I 60%, F 29% |
| 127.0 | Bg | 0 | 1.42 | 9.93 | 0.75 | 0.5 | I 54%, Lu 38% |
| 140.4 | Ag | 0.597 | 0.776 | 32.3 | 0.08 | 1.5 | F 40%, I 34%, Lu 26% |
| 144.1 | Ag | 0.0029 | 3.78 | 26.6 | 0.74 | 1.2 | Lu 60%, I 21%, F 19% |
| 156.3 | Bg | 0 | 2.56 | 17.9 | 0.75 | 0.7 | Lu 81% |
| 166.0 | Ag | 0.133 | 1.82 | 18.7 | 0.41 | 0.6 | Lu 73%, F 18% |
| 210.3 | Bg | 0 | 0.837 | 5.86 | 0.75 | 0.1 | Cr 85% |
| 216.3 | Bg | 0 | 3.07 | 21.5 | 0.75 | 0.5 | Cr 86% |
| 217.1 | Ag | 1.38 | 35.8 | 313 | 0.52 | 6.8 | Cr 86% |
| 219.5 | Bg | 0 | 0.300 | 2.10 | 0.75 | 0.0 | Cr 84%, I 16% |
| 222.1 | Bg | 0 | 2.94 | 20.6 | 0.75 | 0.4 | Cr 87% |
| 229.6 | Ag | 0.178 | 0.114 | 8.80 | 0.04 | 0.2 | Cr 87% |
| 232.9 | Ag | 1.21 | 0.561 | 58.3 | 0.03 | 1.1 | Cr 88% |
| 239.0 | Bg | 0 | 7.73 | 54.1 | 0.75 | 1.0 | Cr 87% |
| 240.1 | Ag | 0.685 | 2.63 | 49.3 | 0.19 | 0.9 | Cr 86% |
| 317.8 | Ag | 0.0194 | 0.662 | 5.51 | 0.56 | 0.1 | F 85%; stretches Lu–F |
| 337.0 | Bg | 0 | 0.245 | 1.72 | 0.75 | 0.0 | F 96%; stretches Lu–F |
| 343.1 | Ag | 0.0077 | 0.225 | 1.92 | 0.54 | 0.0 | F 99%; stretches Lu–F |
| 420.2 | Bg | 0 | 1.40 | 9.82 | 0.75 | 0.1 | F 93%; stretches Lu–F |
| 432.4 | Ag | 0.313 | 0.506 | 17.6 | 0.09 | 0.1 | F 96%; stretches Lu–F |
| 435.1 | Bg | 0 | 2.65 | 18.6 | 0.75 | 0.1 | F 98%; stretches Lu–F |

The Raman tensors are static ones, which hold for a laser well below the crystal's electronic transitions. On its k-mesh, r²SCAN+rVV10+U gives a gap of 0.65 eV and a smallest direct gap of 0.69 eV. The HSE06 run for the field gives a gap of 1.66 eV on its own mesh. The laser's 2.33 eV is above every gap calculated here, so the crystal is likely to absorb the light and scatter it resonantly.

These gaps are only a guide to where absorption starts, since semilocal functionals tend to make gaps too small, a k-mesh can miss the band edges, and excitons are left out. The modes' frequencies and symmetries don't depend on the laser, but the strengths are those of scattering far from resonance, and a spectrum measured with this laser may have different ones.

A band gap doesn't give the energies of any transitions within the d shell of Cr, which can lie below it. One near the laser's energy could change the lines' strengths.

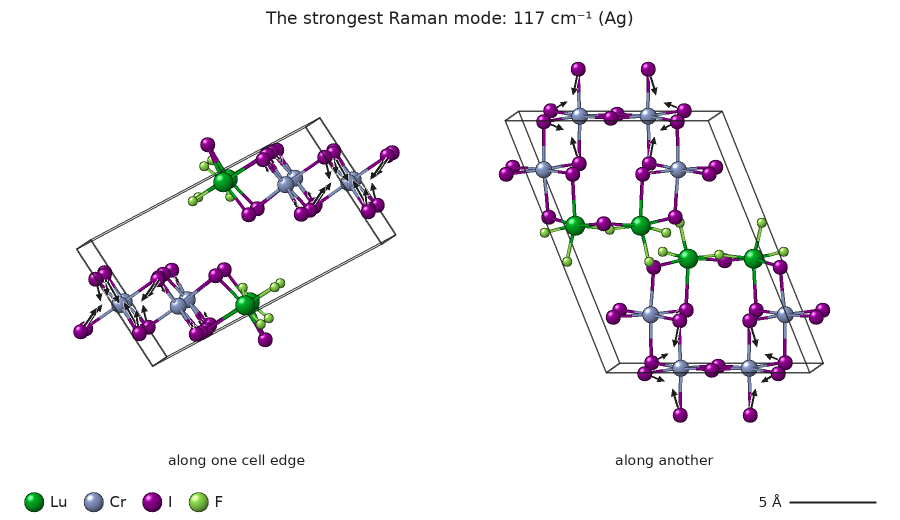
The strongest Raman mode of polymorph S1 of Lu2Cr3I12F3, at 117 cm⁻¹ (Ag). Its kinetic energy and motion: I 99%. The arrows give the atoms' displacements, much enlarged and seen along two edges of the cell. Those under 15% of the largest are left out.

With each line a Lorentzian of 6 cm⁻¹, an assumed width, the spectrum's peaks are as follows, in % of the tallest.

| cm⁻¹ | Height |
| --- | --- |
| 24 | 22.2 |
| 34 | 15.6 |
| 39 | 14.0 |
| 46 | 12.8 |
| 55 | 10.2 |
| 62 | 13.6 |
| 70 | 13.8 |
| 78 | 10.5 |
| 83 | 13.1 |
| 98 | 67.0 |
| 117 | 100.0 |
| 140 | 3.7 |
| 156 | 1.5 |
| 166 | 1.1 |
| 217 | 4.9 |
| 233 | 1.3 |
| 239 | 1.5 |
| 318 | 0.1 |
| 434 | 0.2 |

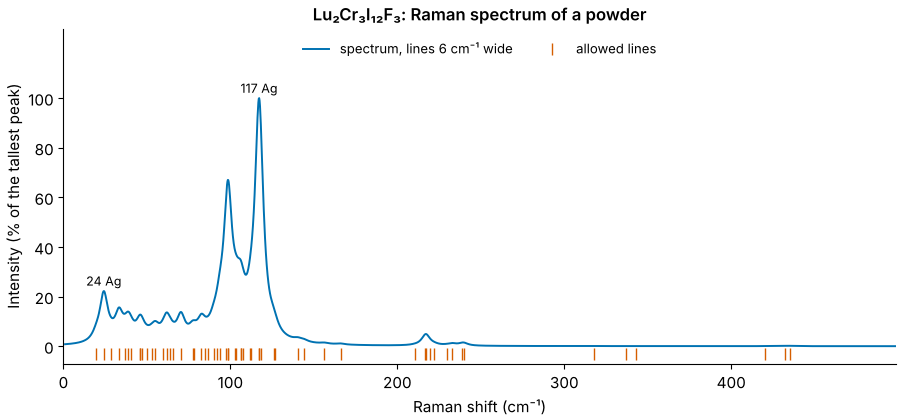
The Stokes Raman spectrum of a powder of polymorph S1 of Lu2Cr3I12F3, for a laser at 532 nm and 300 K, with resonance left out, with an assumed width of 6 cm⁻¹. The ticks mark every real line that symmetry allows.

## Error bars

Strong modes were repeated from a mesh of 4×3×2, which returned:

| cm⁻¹ | Symmetry | Q | At +Q | At −Q |
| --- | --- | --- | --- | --- |
| 117.2 | Ag | 0.9923 | 4.467397 4.869216 4.011429 -0.000038 -0.370217 0.000859 | 4.552917 4.974502 4.145705 -0.000038 -0.357319 0.001021 |
| 98.5 | Bg | 0.8079 | 4.508200 4.920500 4.075740 0.028120 -0.363509 -0.004201 | 4.508225 4.920536 4.075735 -0.028195 -0.363533 0.006067 |

For the mode at 117 cm⁻¹ (Ag), the tensor above, which is averaged over the symmetry, has a summed square of 108.4 Å⁴/amu. Times (8πQ/V)², with V = 1391.43 Å³, that is 0.03482 for the change in ε∞. The repeat gives 0.03676, which differs by 6%, rounded up. For the mode at 99 cm⁻¹ (Bg), the tensor above, which is averaged over the symmetry, has a summed square of 30.28 Å⁴/amu. Times (8πQ/V)², with V = 1391.43 Å³, that is 0.006447 for the change in ε∞. The repeat gives 0.006554, which differs by 2%, rounded up. The areas are uncertain by about as much.

The error bars are numerical, and rounded up. They leave out the functional's own error, which is usually the larger, and all effects of temperature.

```
Our DFT code, HSE06 with spin, ε∞ of a frozen mode: 40 atoms (C2/m at rest), 3×2×2 k-points, 500 eV, 22.2 min (median of 120 runs) on one NVIDIA H100 GPU
Our DFT code, HSE06 with spin, ε∞ of a frozen mode, from a finer mesh: 40 atoms (C2/m at rest), 4×3×2 k-points, 500 eV, 49.0 min (median of 4 runs) on one NVIDIA H100 GPU
```

## Limits

The polarisability is the static one. Widths are assumed, and overtones and longitudinal lines are left out.
